# The statistical mechanics of Zn4HI7

The nominal charges in Zn4HI7 are Zn +2, H -1 and I -1. This works out the orderings within each of its polymorphs, which polymorph is lowest at each temperature, and whether it would split into other compounds. These energies come from a learned interatomic potential, not from DFT, and are for static structures at zero pressure. Heights are in meV per atom above the lowest state that the search found. A structure is given by its space group, its conventional cell in Å and degrees, and one atom of each site, with its Wyckoff position and fractional coordinates. Wave vectors and meshes refer to the primitive cell that was calculated, which isn't always the one printed. An atom's neighbours are those within 1.2 times the distance of its nearest, with each distance scaled by the two atoms' covalent radii, and any within the sum of those radii.

## Exchanges

The energy in eV to exchange two atoms and relax, from the cheapest to the dearest exchange tried:
In S1, in a cell of 48 atoms: H with I, 0.80 to 1.50.
In S2, in a cell of 48 atoms: H with I, 0.92 to 1.49.
In S3, in a cell of 48 atoms: H with I, 0.40 to 1.01.
In S4, in a cell of 48 atoms: H with I, 0.71 to 0.95.
In S5, in a cell of 48 atoms: H with I, 0.46 to 1.11.
In S6, in a cell of 48 atoms: H with I, 0.46 to 1.15.
In S7, in a cell of 48 atoms: H with I, 0.39 to 0.95.
In S8, in a cell of 48 atoms: H with I, 0.34 to 0.68.
In S9, in a cell of 48 atoms: H with I, 0.15 to 1.26.
In S10, in a cell of 48 atoms: H with I, 0.33 to 0.76.
In S11, in a cell of 48 atoms: H with I, 0.41 to 0.84.
In S12, in a cell of 48 atoms: H with I, 0.45 to 1.03.

## Competing phases

23 phases of these elements were relaxed in the same potential. They are known or predicted structures, some with an element swapped. The lowest mixture of them with the composition Zn4HI7, by shares of the atoms, with formation energies in eV per atom:
0.8750 of ZnI2 (I41/acd), -0.7447
0.0417 of Zn (P63/mmc), 0.0000
0.0833 of H2 (P1), -0.0008
The mixture's formation energy is -0.6517 and that of the lowest state of Zn4HI7 is -0.6267 eV per atom, so the crystal lies 24.9 meV/atom above the mixture at 0 K, without zero-point energy. At 0 K in this potential, Zn4HI7 is unstable against decomposition into ZnI2, Zn and H2. A competing phase that the list lacks would raise that height.

Other phases, with the space group that each started in, its formation energy in eV per atom and its height in meV per atom above that mixture's plane:
H2 (P63/mmc) 0.000, +1
ZnI2 (P42/nmc) -0.743, +1
ZnI2 (I-42d) -0.744, +1
H2 (I4/mmm) 0.000, +1
Zn (R-3m) 0.007, +7
Zn (Fm-3m) 0.026, +26
H5I (Cm) 0.020, +207
ZnI4 (C2/m) -0.373, +521
HI (C2/c) 0.003, +562
HI (Cmc21) 0.003, +562
HI (P212121) 0.004, +563
HI2 (P-1) 0.070, +815
HI3 (P-1) 0.009, +847
HI3 (P-1) 0.010, +848
HI8 (P-1) 0.114, +1107
I2 (Cmce) 0.000, +1117
I2 (Immm) 0.119, +1236
I2 (I4/mmm) 0.141, +1258

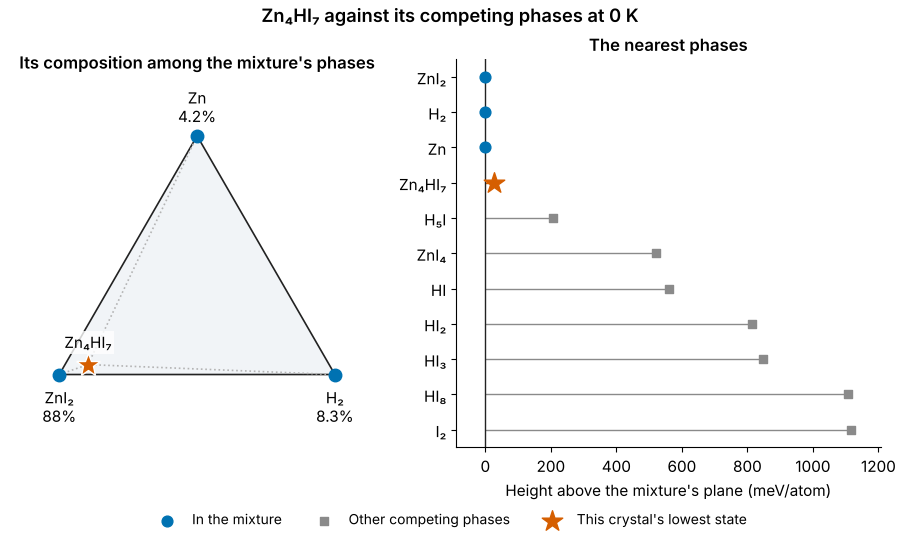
At 0 K the lowest state of Zn4HI7 lies 24.9 meV/atom above the lowest mixture of the competing phases that were tried, which by shares of the atoms is 88% ZnI2, 8.3% H2 and 4.2% Zn. On the right, the lowest form of each nearby phase is set against a plane through the mixture's energies.

## The polymorphs against temperature

A polymorph is one ordered structure, or one framework with all its orderings, and states of nearly the same structure count as one. Its free energy is its static energy, with the free energy of its own orderings if it has any, plus harmonic vibrations, which for a framework are interpolated between those of up to three orderings. The symmetry copies of a framework's lowest ordering don't count as entropy in it. Polymorphs don't mix: at each temperature the crystal takes the one of lowest free energy. The harmonic estimate flatters floppy frameworks, above all when hot, and knows nothing of melting. Orderings are worked out for only a few frameworks at most, so any other polymorph has no entropy of mixing, and its free energy is an upper bound.

In this potential, at 100, 200, 300, 450, 600 and 750 K Zn4HI7 is unstable, and would split into Zn, ZnI2 and H2 gas; at 900 K it is unstable, and would split into Zn, H2 gas and ZnI2 gas. The products are the lowest mixture of the competing phases at each temperature, as ordered harmonic solids or ideal gases at 1 bar. There are no liquids, so a temperature at which a gas appears is rough. They form no solid solutions, which flatters a hot crystal. Nothing here says how fast it would split. H2 had over 1% of imaginary modes in a small supercell, which were counted as real, so the products' free energy is rough.

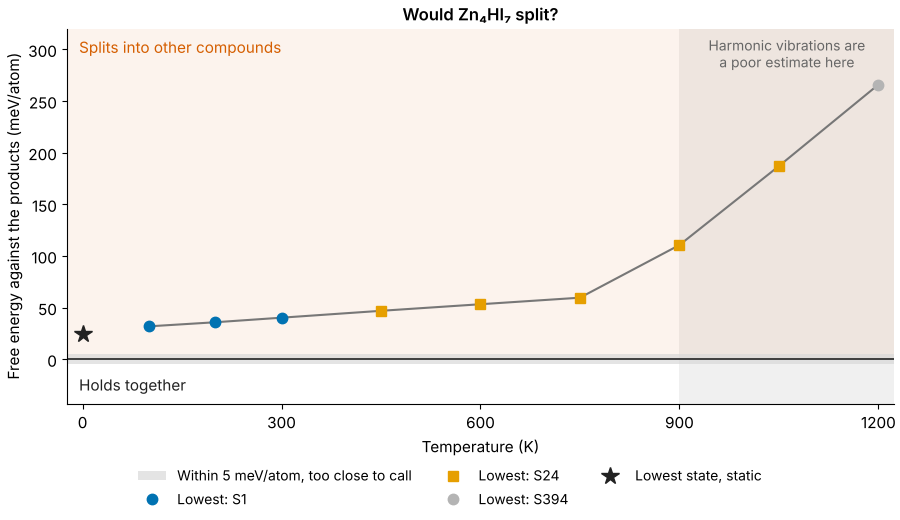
The free energy of the lowest polymorph against the lowest products at each temperature, in the learned potential with harmonic vibrations on both sides. It lies at +40.2 meV/atom at 300 K and +110.6 at 900 K. The products are Zn, ZnI2 and H2 gas at 300 K, and Zn, H2 gas and ZnI2 gas at 900 K. By 1200 K they are H2 gas, Zn gas and ZnI2 gas. They form no solid solutions, and nothing is allowed to melt.
